# Powder patterns and thermal motion: Ba4Ti3Si3, polymorph S1

DFT here is VASP in r²SCAN+rVV10.

Ba4Ti3Si3 is treated as an alloy, with no charges.

The phonons here are calculated in the learned interatomic potential that was used for the structure search.

A powder pattern is how a laboratory would recognise the phase. The lines' places follow from the cell by Bragg's law, λ = 2d sin θ, and their strengths from the structure factor F = Σ f·exp(−2π² g·U·g)·exp(2πi g·r), summed over the atoms. Here g is the reciprocal vector of length 1/d, r an atom's place, U its tensor of mean square displacements, and f its scattering strength. For X-rays f starts at the atomic number and falls with sin θ/λ, and for neutrons it's a fixed length, which doesn't grow with the atomic number. Both come from standard tables for neutral, natural atoms. The wavelength is set to λ = 1.5406 Å (copper Kα₁) throughout.

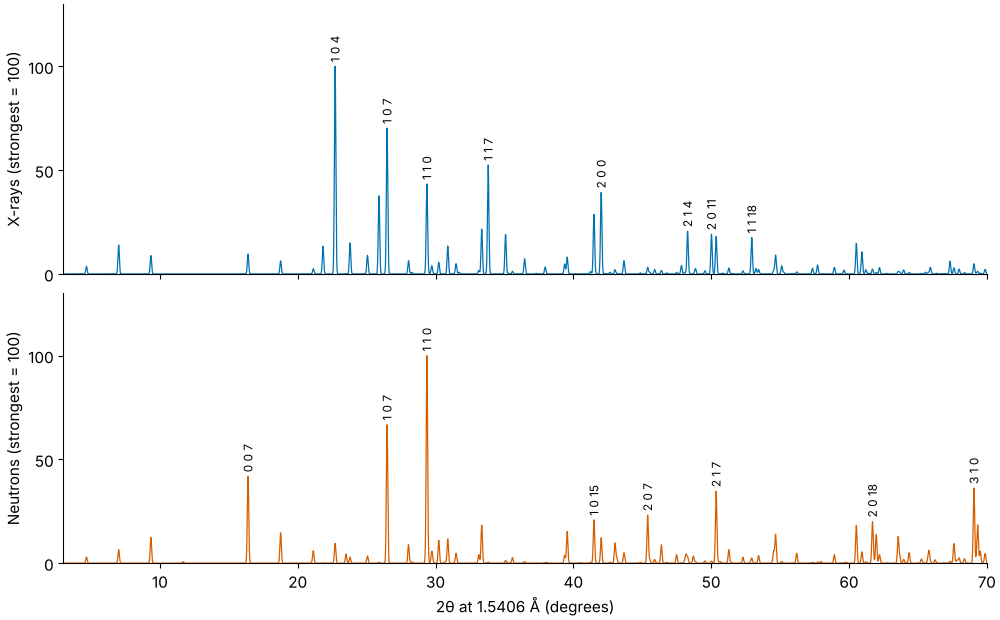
The calculated powder pattern of S1, for X-rays (top) and neutrons (bottom). Lines are given a full width of 0.12°, and some strong peaks are labelled, in the conventional cell of S1, by the reflection that adds the most at their top.

## Polymorph S1

DFT's static cell, in P4/nmm, has a = 4.287, b = 4.287 and c = 37.516 Å, with α = 90.0°, β = 90.0° and γ = 90.0°. The thermal strain comes from the learned potential's phonons in twelve strained cells. To first order it is the elastic compliance times Σ E·γ/V, where E is a mode's energy with its zero-point part, γ its Grüneisen tensor and V the volume. At 300 K that gives 0.24%, 0.24% and 0.80% along a, b and c. The cell then has a = 4.297, b = 4.297 and c = 37.817 Å, with α = 90.0°, β = 90.0° and γ = 90.0°, which is 1.3% larger in volume. The fractional coordinates are left as DFT's.

### Thermal motion

An atom of mass m has U = Σ E·e·e*/(m·ω²), averaged over the mesh's wave vectors and summed over the branches, where E is a mode's energy with its zero-point part and e the atom's part of its eigenvector. These come from the learned potential's harmonic phonons, on a mesh of 20×20×2. A finite mesh misses a little of the longest waves' motion. At 300 K the distinct sites have the following, in Å², with B = 8π²U for the mean.

| Element and Wyckoff letter | x | y | z | Least U | Middle | Greatest | Mean U | B |
| --- | --- | --- | --- | --- | --- | --- | --- | --- |
| Si c | 0.5000 | 0.0000 | 0.2616 | 0.0093 | 0.0093 | 0.0209 | 0.0131 | 1.04 |
| Si c | 0.5000 | 0.0000 | 0.8149 | 0.0094 | 0.0094 | 0.0224 | 0.0137 | 1.08 |
| Si c | 0.5000 | 0.0000 | 0.5382 | 0.0091 | 0.0091 | 0.0201 | 0.0127 | 1.01 |
| Ti b | 0.5000 | 0.5000 | 0.5000 | 0.0094 | 0.0094 | 0.0133 | 0.0107 | 0.85 |
| Ti f | 0.0000 | 0.0000 | 0.2235 | 0.0095 | 0.0099 | 0.0145 | 0.0113 | 0.89 |
| Ba c | 0.5000 | 0.0000 | 0.9546 | 0.0317 | 0.0716 | 0.0716 | 0.0583 | 4.60 |
| Ba c | 0.5000 | 0.0000 | 0.4178 | 0.0139 | 0.0139 | 0.0162 | 0.0147 | 1.16 |
| Ba c | 0.5000 | 0.0000 | 0.6944 | 0.0142 | 0.0142 | 0.0167 | 0.0150 | 1.19 |
| Ba c | 0.5000 | 0.0000 | 0.1428 | 0.0142 | 0.0142 | 0.0155 | 0.0147 | 1.16 |

| T (K) | Mean U of Si | Mean U of Ti | Mean U of Ba |
| --- | --- | --- | --- |
| 0 | 0.0031 | 0.0023 | 0.0022 |
| 100 | 0.0054 | 0.0044 | 0.0088 |
| 200 | 0.0092 | 0.0076 | 0.0172 |
| 300 | 0.0132 | 0.0111 | 0.0257 |
| 400 | 0.0173 | 0.0146 | 0.0342 |
| 600 | 0.0257 | 0.0218 | 0.0512 |
| 900 | 0.0384 | 0.0326 | 0.0767 |

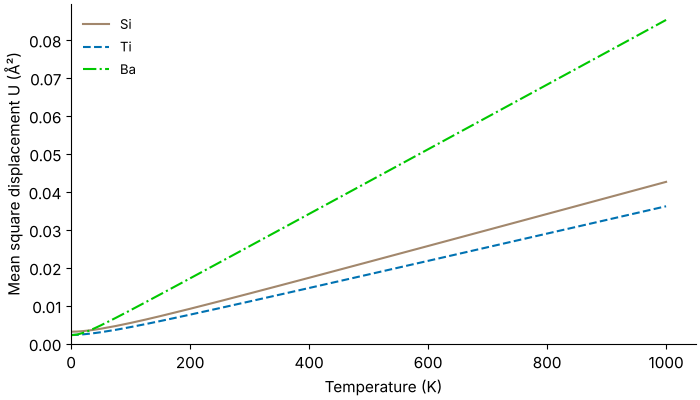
The harmonic mean square displacement along one direction in S1, averaged over directions and over each element's atoms. What remains at 0 K is zero-point motion.

### The strongest X-ray line, worked through

For 1 0 4, d = 3.9119 Å, so 2θ = 22.71° and sin θ/λ = 0.1278 per Å. Each element's sum is over its atoms in the calculated cell of 20, and holds their phases and thermal factors.

| Element | f (electrons) | Sum, real part | Imaginary part |
| --- | --- | --- | --- |
| Si | 11.35 | 0.000 | −4.148 |
| Ti | 18.40 | 0.000 | 0.000 |
| Ba | 49.28 | 0.000 | 6.180 |

Adding f times each sum gives |F| = 257.5 electrons. The line's strength is |F|² times the number of equivalent reflections, 8, times the Lorentz and polarisation factor (1 + cos²2θ)/(sin²θ·cos θ) = 48.7. Neutrons have the same form without the factor 1 + cos²2θ.

### Lines

From 2θ = 3.1° to 70°, 91 distinct reflections reach 1% of the strongest for X-rays or for neutrons. Reflections that overlap are listed apart.

| h k l | d (Å) | 2θ (°) | Equivalents | X-ray F (electrons) | X-ray strength (strongest = 100) | Neutron F (fm) | Neutron strength (strongest = 100) |
| --- | --- | --- | --- | --- | --- | --- | --- |
| 0 0 2 | 18.9083 | 4.67 | 2 | 19.9 | 3.7 | 3.3 | 3.0 |
| 0 0 3 | 12.6055 | 7.01 | 2 | 58.2 | 14.0 | 7.3 | 6.5 |
| 0 0 4 | 9.4541 | 9.35 | 2 | 61.9 | 8.9 | 13.5 | 12.5 |
| 0 0 7 | 5.4024 | 16.39 | 2 | 113.4 | 9.5 | 43.1 | 41.9 |
| 0 0 8 | 4.7271 | 18.76 | 2 | 106.1 | 6.3 | 29.1 | 14.7 |
| 0 0 9 | 4.2018 | 21.13 | 2 | 71.6 | 2.2 | 21.0 | 6.0 |
| 1 0 3 | 4.0672 | 21.83 | 8 | 90.1 | 13.3 | 1.6 | 0.1 |
| 1 0 4 | 3.9119 | 22.71 | 8 | 257.5 | 100.0 | 14.1 | 9.5 |
| 0 0 10 | 3.7817 | 23.51 | 2 | 21.3 | 0.2 | 19.7 | 4.3 |
| 1 0 5 | 3.7361 | 23.80 | 8 | 104.4 | 14.9 | 8.2 | 2.9 |
| 1 0 6 | 3.5504 | 25.06 | 8 | 85.4 | 8.9 | 9.4 | 3.4 |
| 0 0 11 | 3.4379 | 25.90 | 2 | 362.1 | 37.5 | 7.2 | 0.5 |
| 1 0 7 | 3.3629 | 26.48 | 8 | 253.6 | 70.3 | 43.4 | 66.9 |
| 1 0 8 | 3.1796 | 28.04 | 8 | 81.2 | 6.4 | 16.7 | 8.9 |
| 1 1 0 | 3.0384 | 29.37 | 4 | 313.9 | 43.2 | 82.8 | 100.0 |
| 1 1 1 | 3.0287 | 29.47 | 8 | 32.9 | 0.9 | 7.2 | 1.5 |
| 1 0 9 | 3.0042 | 29.71 | 8 | 59.6 | 3.0 | 11.3 | 3.6 |
| 1 1 2 | 3.0000 | 29.76 | 8 | 38.2 | 1.2 | 9.7 | 2.7 |
| 1 1 3 | 2.9538 | 30.23 | 8 | 82.7 | 5.6 | 20.0 | 11.0 |
| 1 1 4 | 2.8927 | 30.89 | 8 | 130.8 | 13.5 | 21.0 | 11.7 |
| 1 0 10 | 2.8388 | 31.49 | 8 | 80.8 | 4.9 | 13.6 | 4.8 |
| 0 0 14 | 2.7012 | 33.14 | 2 | 98.7 | 1.6 | 26.5 | 4.1 |
| 1 0 11 | 2.6844 | 33.35 | 8 | 179.9 | 21.6 | 28.2 | 18.3 |
| 1 1 7 | 2.6483 | 33.82 | 8 | 284.7 | 52.4 | 4.7 | 0.5 |
| 1 1 8 | 2.5560 | 35.08 | 8 | 178.4 | 19.0 | 8.0 | 1.3 |
| 0 0 15 | 2.5211 | 35.58 | 2 | 94.7 | 1.3 | 22.7 | 2.6 |
| 1 1 9 | 2.4621 | 36.46 | 8 | 115.3 | 7.3 | 6.4 | 0.8 |
| 1 1 10 | 2.3686 | 37.96 | 8 | 81.2 | 3.3 | 2.6 | 0.1 |
| 1 0 14 | 2.2869 | 39.37 | 8 | 101.3 | 4.8 | 14.8 | 3.7 |
| 1 1 11 | 2.2767 | 39.55 | 8 | 133.0 | 8.1 | 30.1 | 15.3 |
| 1 1 12 | 2.1873 | 41.24 | 8 | 52.0 | 1.1 | 5.2 | 0.4 |
| 1 0 15 | 2.1745 | 41.49 | 8 | 263.7 | 28.6 | 36.8 | 20.9 |
| 2 0 0 | 2.1485 | 42.02 | 4 | 442.1 | 39.2 | 40.2 | 12.2 |
| 0 0 18 | 2.1009 | 43.02 | 2 | 132.5 | 1.7 | 51.5 | 9.6 |
| 2 0 4 | 2.0951 | 43.14 | 8 | 29.1 | 0.3 | 13.6 | 2.7 |
| 1 0 16 | 2.0709 | 43.67 | 8 | 131.8 | 6.4 | 18.8 | 5.0 |
| 2 0 7 | 1.9964 | 45.39 | 8 | 97.2 | 3.2 | 41.9 | 23.1 |
| 0 0 19 | 1.9903 | 45.54 | 2 | 101.4 | 0.9 | 22.7 | 1.7 |
| 1 0 17 | 1.9755 | 45.90 | 8 | 80.0 | 2.1 | 11.7 | 1.8 |
| 2 0 8 | 1.9560 | 46.39 | 8 | 72.0 | 1.7 | 26.4 | 8.8 |
| 2 0 9 | 1.9129 | 47.49 | 8 | 42.4 | 0.5 | 18.2 | 4.1 |
| 2 1 3 | 1.8997 | 47.84 | 16 | 82.5 | 4.1 | 2.8 | 0.2 |
| 0 0 20 | 1.8908 | 48.08 | 2 | 86.9 | 0.6 | 19.6 | 1.1 |
| 1 0 18 | 1.8874 | 48.17 | 8 | 23.7 | 0.2 | 18.2 | 4.0 |
| 2 1 4 | 1.8832 | 48.29 | 16 | 187.5 | 20.6 | 11.2 | 3.0 |
| 2 0 10 | 1.8681 | 48.71 | 8 | 2.1 | 0.0 | 17.0 | 3.4 |
| 2 1 5 | 1.8625 | 48.86 | 16 | 66.4 | 2.5 | 5.7 | 0.8 |
| 2 1 6 | 1.8381 | 49.55 | 16 | 51.6 | 1.5 | 6.9 | 1.1 |
| 2 0 11 | 1.8220 | 50.02 | 8 | 265.9 | 19.1 | 9.5 | 1.0 |
| 2 1 7 | 1.8105 | 50.36 | 16 | 183.8 | 18.0 | 39.6 | 34.7 |
| 2 1 8 | 1.7802 | 51.28 | 16 | 74.5 | 2.8 | 17.4 | 6.5 |
| 2 1 9 | 1.7476 | 52.31 | 16 | 54.7 | 1.5 | 11.7 | 2.9 |
| 1 1 18 | 1.7281 | 52.94 | 8 | 271.6 | 17.5 | 13.0 | 1.7 |
| 0 0 22 | 1.7189 | 53.25 | 2 | 210.3 | 2.6 | 9.2 | 0.2 |
| 2 1 10 | 1.7132 | 53.44 | 16 | 68.4 | 2.2 | 13.5 | 3.7 |
| 2 0 14 | 1.6815 | 54.53 | 8 | 86.5 | 1.7 | 24.4 | 5.8 |
| 2 1 11 | 1.6774 | 54.67 | 16 | 143.9 | 9.1 | 26.8 | 13.9 |
| 1 1 19 | 1.6649 | 55.12 | 8 | 134.2 | 3.9 | 9.3 | 0.8 |
| 2 0 15 | 1.6352 | 56.21 | 8 | 68.3 | 1.0 | 22.7 | 4.8 |
| 1 1 20 | 1.6054 | 57.35 | 8 | 118.0 | 2.8 | 6.3 | 0.4 |
| 1 0 22 | 1.5960 | 57.72 | 8 | 148.8 | 4.3 | 7.9 | 0.5 |
| 2 1 14 | 1.5659 | 58.94 | 16 | 92.5 | 3.2 | 15.4 | 4.1 |
| 1 1 21 | 1.5492 | 59.64 | 8 | 99.5 | 1.8 | 5.1 | 0.2 |
| 2 1 15 | 1.5283 | 60.53 | 16 | 204.8 | 14.7 | 33.2 | 18.2 |
| 2 2 0 | 1.5192 | 60.93 | 4 | 350.1 | 10.6 | 36.5 | 5.4 |
| 0 0 25 | 1.5127 | 61.23 | 2 | 216.5 | 2.0 | 18.5 | 0.7 |
| 2 0 18 | 1.5021 | 61.70 | 8 | 117.1 | 2.3 | 49.7 | 19.9 |
| 2 2 4 | 1.5000 | 61.80 | 8 | 17.7 | 0.1 | 13.5 | 1.5 |
| 1 1 22 | 1.4961 | 61.98 | 8 | 64.2 | 0.7 | 41.6 | 13.8 |
| 2 1 16 | 1.4910 | 62.21 | 16 | 96.3 | 3.1 | 16.1 | 4.1 |
| 2 2 7 | 1.4625 | 63.57 | 8 | 87.2 | 1.2 | 40.4 | 12.6 |
| 2 0 19 | 1.4601 | 63.68 | 8 | 76.6 | 0.9 | 20.4 | 3.2 |
| 0 0 26 | 1.4545 | 63.96 | 2 | 166.1 | 1.1 | 15.9 | 0.5 |
| 2 1 17 | 1.4542 | 63.97 | 16 | 54.4 | 0.9 | 9.4 | 1.4 |
| 2 2 8 | 1.4464 | 64.36 | 8 | 54.1 | 0.4 | 24.1 | 4.4 |
| 2 2 9 | 1.4287 | 65.25 | 8 | 27.4 | 0.1 | 16.1 | 1.9 |
| 2 0 20 | 1.4194 | 65.73 | 8 | 62.7 | 0.6 | 17.0 | 2.1 |
| 2 1 18 | 1.4180 | 65.81 | 16 | 31.3 | 0.3 | 19.1 | 5.3 |
| 3 0 4 | 1.4162 | 65.90 | 8 | 146.7 | 3.1 | 9.0 | 0.6 |
| 2 2 10 | 1.4097 | 66.24 | 8 | 7.1 | 0.0 | 14.9 | 1.6 |
| 2 2 11 | 1.3896 | 67.33 | 8 | 209.7 | 6.1 | 11.2 | 0.9 |
| 3 0 7 | 1.3845 | 67.61 | 8 | 146.0 | 2.9 | 36.5 | 9.4 |
| 2 0 21 | 1.3801 | 67.85 | 8 | 16.2 | 0.0 | 14.5 | 1.5 |
| 1 0 26 | 1.3777 | 67.99 | 8 | 130.2 | 2.3 | 19.0 | 2.5 |
| 3 0 8 | 1.3708 | 68.38 | 8 | 70.4 | 0.7 | 17.6 | 2.2 |
| 3 1 0 | 1.3588 | 69.07 | 8 | 192.9 | 4.9 | 72.0 | 35.5 |
| 3 1 1 | 1.3580 | 69.12 | 16 | 0.8 | 0.0 | 9.7 | 1.3 |
| 3 1 2 | 1.3553 | 69.27 | 16 | 6.7 | 0.0 | 11.5 | 1.8 |
| 1 1 25 | 1.3541 | 69.34 | 8 | 95.3 | 1.2 | 50.8 | 17.6 |
| 3 1 3 | 1.3510 | 69.52 | 16 | 38.7 | 0.4 | 20.6 | 5.7 |
| 3 1 4 | 1.3450 | 69.88 | 16 | 92.2 | 2.2 | 18.4 | 4.6 |

## Limits

Texture, absorption, anomalous scattering and diffuse scattering are left out. With the force constants interpolated between the supercell's own wave vectors, S1 has imaginary modes down to 0.34i THz, which are left out of any sum that meets them. At q = (0, 1/3, 0) in the conventional cell's reciprocal axes, interpolation gives 0.34i THz, and a supercell that holds that wave vector gives 0.34i THz. So the structure may distort when cold, and values that hang on the lowest modes are unsure.
